# The search for the structures of VBSO3

The nominal charges in VBSO3 are V +5, B +3, S -2 and O -2. A search relaxed 39223 starts, in cells of up to 54 atoms, and found 3855 distinct states, numbered from the lowest. These energies come from a learned interatomic potential, not from DFT, and are for static structures at zero pressure. They are in meV per atom above the lowest state. A structure is given by its space group, its conventional cell in Å and degrees, and one atom of each site, with its Wyckoff position and fractional coordinates. Wave vectors and meshes refer to the primitive cell that was calculated, which isn't always the one printed. An atom's neighbours are those within 1.2 times the distance of its nearest, with each distance scaled by the two atoms' covalent radii, and any within the sum of those radii.

## The course of the search

Of the states, 5 lie within 5 meV/atom of the lowest, 13 within 10, 107 within 25, 522 within 50 and 1910 within 100. After the first search, 3 more lineages each began from starts of their own, and then all were merged. Before the merger the first search ended at +11.0 meV/atom, and the others at +15.4, +15.4 and +15.4. No start reached the lowest state directly: it came from changing or reordering another, so a lower state may well exist. Within 50 meV/atom of it, starts reached 522 states, 309 of them only once and 37 twice. By the Chao1 estimate about 1252 more in that range were missed.

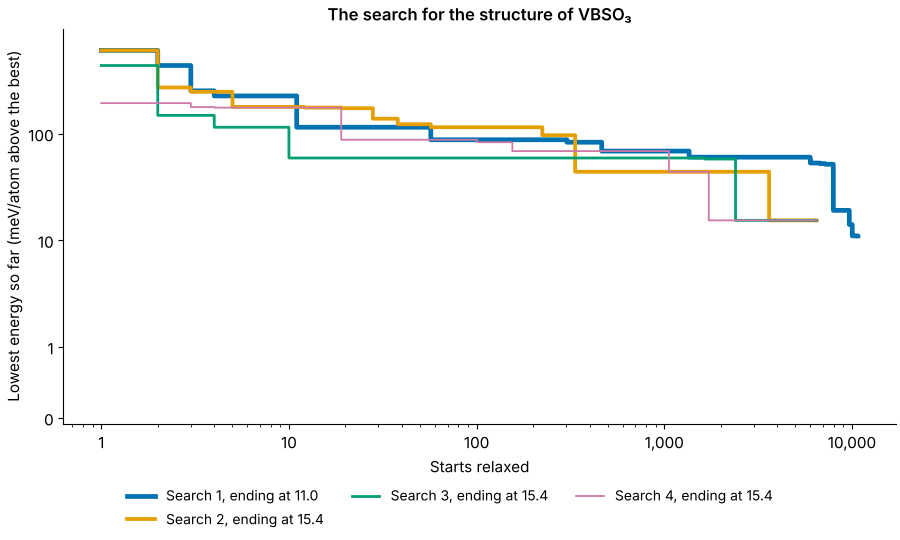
The lowest energy against the number of starts in 4 independent searches, which ended at 11.0, 15.4, 15.4 and 15.4 meV/atom above the lowest state. They were then merged, and 8,910 more starts, not shown, lowered it by 11.0 meV/atom. The energy axis is linear up to 1 meV/atom and logarithmic above.

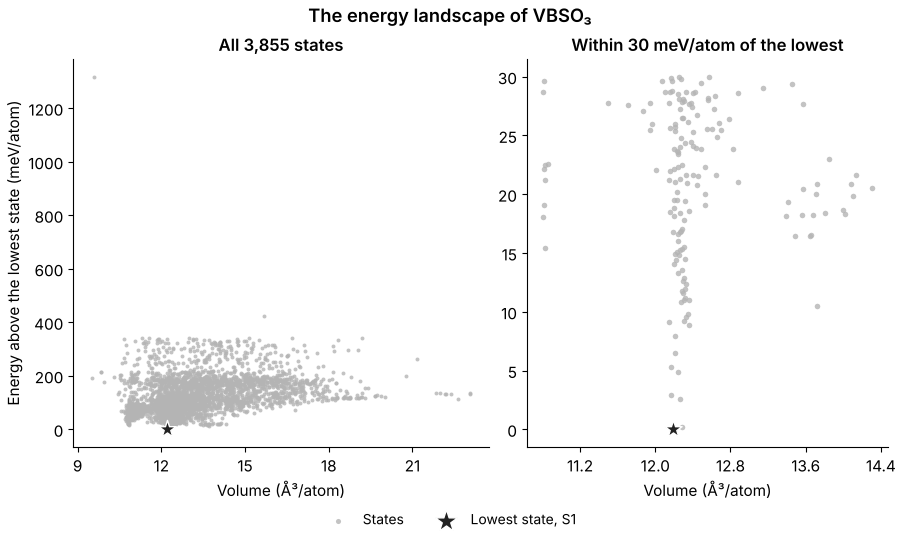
The energy and volume of the 3,855 states that the search relaxed fully, of which 160 lie within 30 meV/atom of the lowest. The lowest, S1, has space group P-1 and 12.19 Å³/atom. Only the lower starts were followed to the end, so high states are under-counted.

## The low-lying structures

S1, with 24 atoms in the cell that was calculated:
P-1; a 5.951, b 6.361, c 8.358, α 91.7, β 99.9, γ 109.5
V 2i 0.301 0.220 0.183
V 2i 0.495 0.189 0.862
B 2i 0.976 0.752 0.148
B 2i 0.150 0.684 0.814
S 2i 0.536 0.344 0.477
S 2i 0.708 0.885 0.416
O 2i 0.784 0.114 0.819
O 2i 0.390 0.824 0.881
O 2i 0.598 0.461 0.850
O 2i 0.904 0.541 0.194
O 2i 0.804 0.830 0.064
O 2i 0.020 0.228 0.243
V has 5 or 6 S/O at 1.64–2.57 Å (uncounted ones from 2.21); B has 3 O at 1.34–1.41 Å; S–S contacts of 2.03–2.20 Å.
Volume 12.19 Å³/atom. Energy 0.0 meV/atom.
By those neighbours, the V polyhedra share corners and edges with one another and form chains; the B polyhedra share corners with one another and form isolated groups. All the bonds between cations and anions together form sheets.

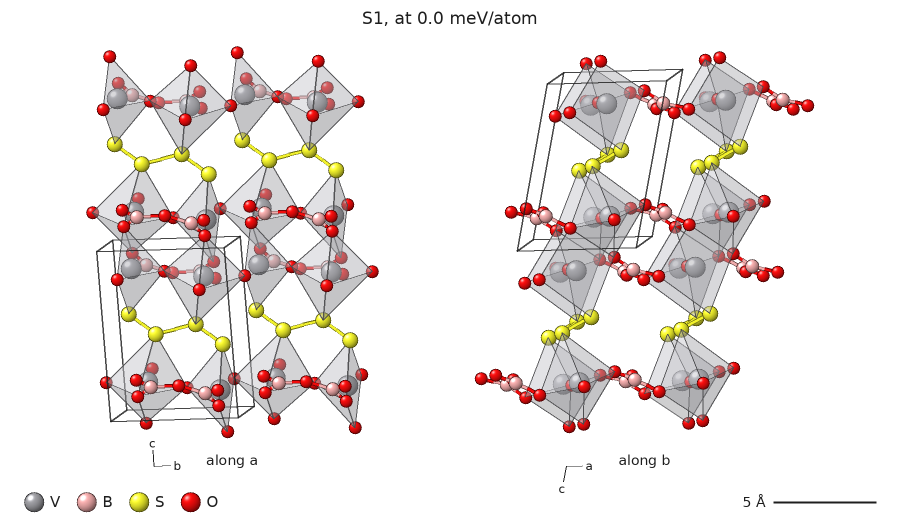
S1, at 0.0 meV/atom, seen along a (left) and along b (right), with its conventional cell outlined. Polyhedra are drawn round V.

S2, with 24 atoms in the cell that was calculated:
P-1; a 5.971, b 6.411, c 8.372, α 91.3, β 101.2, γ 109.6
V 2i 0.305 0.216 0.181
V 2i 0.499 0.192 0.862
B 2i 0.975 0.747 0.149
B 2i 0.145 0.684 0.815
S 2i 0.544 0.269 0.465
S 2i 0.701 0.919 0.424
O 2i 0.785 0.118 0.825
O 2i 0.386 0.821 0.887
O 2i 0.592 0.459 0.841
O 2i 0.910 0.541 0.202
O 2i 0.799 0.823 0.068
O 2i 0.023 0.224 0.236
V has 5 or 6 S/O at 1.64–2.47 Å (uncounted ones from 2.27); B has 3 O at 1.34–1.42 Å; S–S contacts of 1.97 Å.
Volume 12.28 Å³/atom. Energy +0.2 meV/atom.
By those neighbours, the V polyhedra share corners and edges with one another and form chains; the B polyhedra share corners with one another and form isolated groups. All the bonds between cations and anions together form sheets.

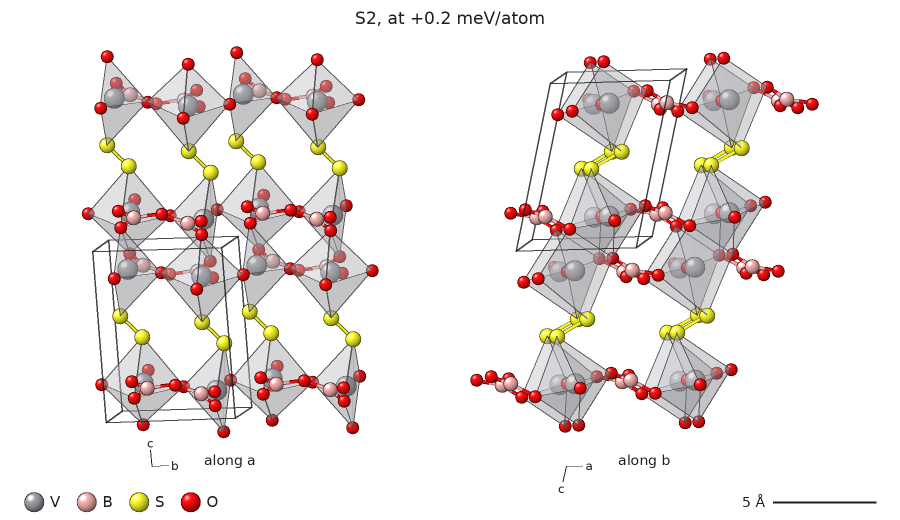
S2, at +0.2 meV/atom, seen along a (left) and along b (right), with its conventional cell outlined. Polyhedra are drawn round V.

S3, with 48 atoms in the cell that was calculated:
P1; a 7.133, b 8.381, c 10.109, α 95.9, β 94.2, γ 100.5
V 0.338 0.694 0.054
V 0.921 0.373 0.665
V 0.817 0.332 0.967
V 0.257 0.653 0.353
V 0.862 0.692 0.548
V 0.421 0.372 0.164
V 0.314 0.330 0.466
V 0.734 0.651 0.856
B 0.446 0.663 0.627
B 0.992 0.328 0.241
B 0.716 0.365 0.397
B 0.168 0.698 0.781
B 0.939 0.662 0.126
B 0.492 0.328 0.741
B 0.216 0.363 0.897
B 0.663 0.696 0.284
S 0.985 0.975 0.644
S 0.889 0.935 0.904
S 0.673 0.048 0.870
S 0.269 0.086 0.121
S 0.489 0.977 0.147
S 0.394 0.941 0.404
S 0.173 0.047 0.372
S 0.766 0.086 0.623
O 0.528 0.339 0.345
O 0.182 0.395 0.293
O 0.635 0.686 0.673
O 0.602 0.352 0.077
O 0.980 0.625 0.726
O 0.316 0.718 0.703
O 0.381 0.579 0.503
O 0.197 0.750 0.912
O 0.766 0.446 0.524
O 0.551 0.671 0.941
O 0.953 0.275 0.111
O 0.852 0.315 0.326
O 0.029 0.338 0.845
O 0.682 0.399 0.793
O 0.125 0.689 0.179
O 0.099 0.349 0.576
O 0.472 0.625 0.228
O 0.802 0.712 0.198
O 0.887 0.580 0.000
O 0.694 0.743 0.414
O 0.266 0.446 0.023
O 0.047 0.682 0.456
O 0.453 0.276 0.611
O 0.353 0.310 0.827
V has 5 or 6 S/O at 1.64–2.48 Å (uncounted ones from 2.24); B has 3 O at 1.33–1.43 Å; S–S contacts of 1.97 Å.
Volume 12.26 Å³/atom. Energy +2.6 meV/atom.
By those neighbours, the V polyhedra share corners and edges with one another and form chains; the B polyhedra share corners with one another and form isolated groups. All the bonds between cations and anions together form sheets.

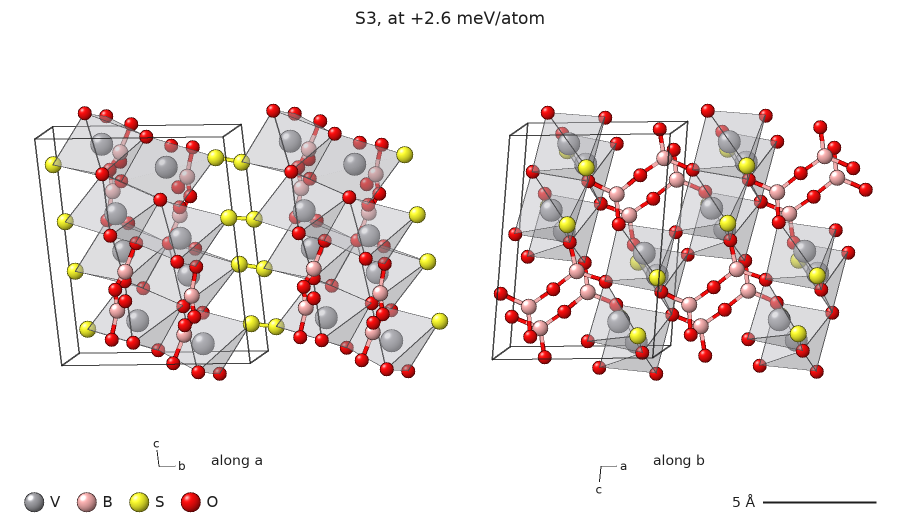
S3, at +2.6 meV/atom, seen along a (left) and along b (right), with its conventional cell outlined. Polyhedra are drawn round V.

S4, with 48 atoms in the cell that was calculated:
P1; a 5.947, b 9.993, c 10.664, α 71.7, β 86.2, γ 76.2
V 0.095 0.203 0.979
V 0.972 0.524 0.338
V 0.900 0.798 0.021
V 0.027 0.476 0.662
V 0.601 0.712 0.466
V 0.470 0.025 0.837
V 0.401 0.297 0.520
V 0.526 0.993 0.154
B 0.525 0.455 0.695
B 0.400 0.751 0.067
B 0.474 0.550 0.303
B 0.596 0.257 0.932
B 0.032 0.947 0.200
B 0.901 0.247 0.565
B 0.974 0.049 0.802
B 0.107 0.748 0.438
S 0.123 0.411 0.066
S 0.055 0.651 0.765
S 0.872 0.591 0.933
S 0.943 0.348 0.235
S 0.625 0.907 0.569
S 0.556 0.152 0.268
S 0.375 0.085 0.437
S 0.442 0.847 0.736
O 0.319 0.465 0.353
O 0.536 0.855 0.030
O 0.681 0.537 0.641
O 0.942 0.654 0.196
O 0.459 0.154 0.966
O 0.539 0.376 0.825
O 0.357 0.444 0.618
O 0.780 0.236 0.007
O 0.643 0.551 0.385
O 0.050 0.346 0.804
O 0.216 0.765 0.995
O 0.462 0.637 0.177
O 0.817 0.966 0.854
O 0.038 0.351 0.528
O 0.184 0.035 0.146
O 0.445 0.154 0.695
O 0.965 0.647 0.470
O 0.057 0.865 0.328
O 0.863 0.944 0.121
O 0.289 0.726 0.514
O 0.142 0.053 0.882
O 0.568 0.839 0.321
O 0.716 0.263 0.492
O 0.963 0.130 0.673
V has 5 or 6 S/O at 1.64–2.58 Å (uncounted ones from 2.20); B has 3 O at 1.33–1.42 Å; S–S contacts of 2.03–2.20 Å.
Volume 12.17 Å³/atom. Energy +2.9 meV/atom.
By those neighbours, the V polyhedra share corners and edges with one another and form chains; the B polyhedra share corners with one another and form isolated groups. All the bonds between cations and anions together form sheets.

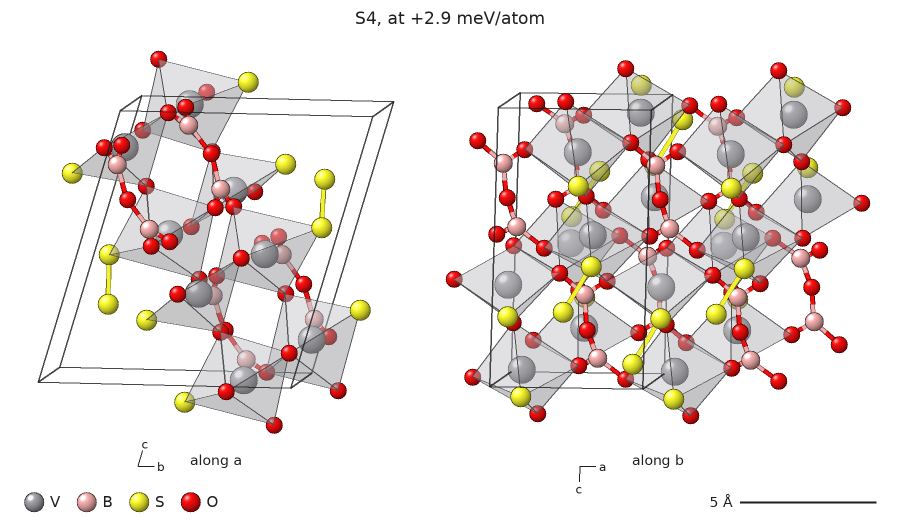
S4, at +2.9 meV/atom, seen along a (left) and along b (right), with its conventional cell outlined. Polyhedra are drawn round V.

S5, with 24 atoms in the cell that was calculated:
P1; a 5.971, b 6.378, c 8.396, α 91.1, β 101.5, γ 109.7
V 0.412 0.306 0.678
V 0.579 0.245 0.354
V 0.780 0.838 0.314
V 0.608 0.899 0.636
B 0.079 0.836 0.642
B 0.238 0.770 0.311
B 0.115 0.334 0.346
B 0.959 0.403 0.679
S 0.646 0.348 0.961
S 0.803 0.010 0.923
S 0.561 0.808 0.031
S 0.390 0.164 0.066
O 0.880 0.193 0.320
O 0.486 0.902 0.382
O 0.319 0.971 0.668
O 0.688 0.562 0.325
O 0.717 0.264 0.612
O 0.013 0.628 0.693
O 0.903 0.912 0.560
O 0.129 0.313 0.732
O 0.306 0.275 0.428
O 0.518 0.631 0.659
O 0.083 0.876 0.263
O 0.168 0.544 0.296
V has 5 or 6 S/O at 1.64–2.47 Å (uncounted ones from 2.22); B has 3 O at 1.33–1.43 Å; S–S contacts of 1.97 Å.
Volume 12.24 Å³/atom. Energy +4.9 meV/atom.
By those neighbours, the V polyhedra share corners and edges with one another and form chains; the B polyhedra share corners with one another and form isolated groups. All the bonds between cations and anions together form sheets.

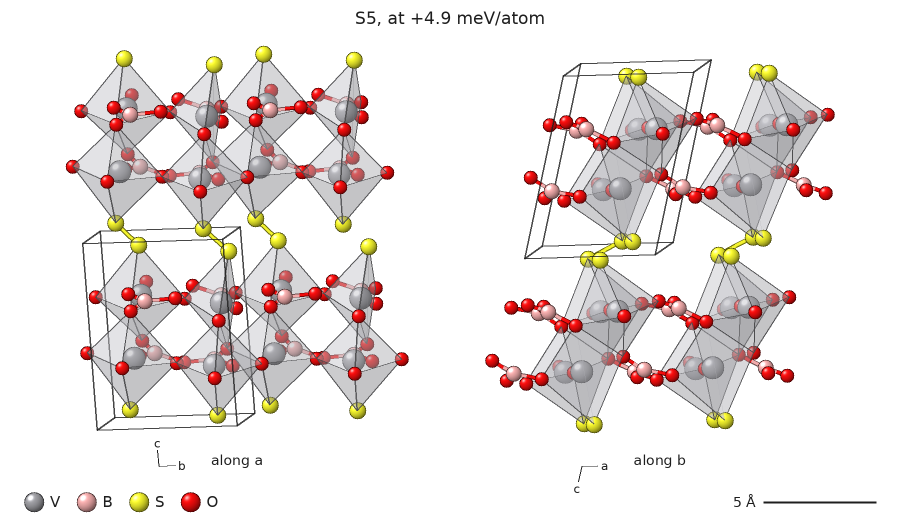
S5, at +4.9 meV/atom, seen along a (left) and along b (right), with its conventional cell outlined. Polyhedra are drawn round V.

S6, with 24 atoms in the cell that was calculated:
P1; a 5.943, b 6.373, c 8.348, α 91.9, β 99.8, γ 109.7
V 0.412 0.337 0.674
V 0.596 0.272 0.357
V 0.799 0.862 0.315
V 0.616 0.930 0.642
B 0.083 0.841 0.645
B 0.251 0.770 0.313
B 0.123 0.333 0.348
B 0.958 0.407 0.684
S 0.631 0.428 0.971
S 0.807 0.972 0.915
S 0.559 0.737 0.019
S 0.389 0.196 0.077
O 0.884 0.197 0.315
O 0.491 0.910 0.380
O 0.321 0.986 0.674
O 0.697 0.543 0.343
O 0.713 0.275 0.614
O 0.032 0.634 0.697
O 0.902 0.904 0.558
O 0.111 0.299 0.735
O 0.296 0.255 0.432
O 0.502 0.609 0.656
O 0.081 0.857 0.254
O 0.196 0.545 0.307
V has 5 or 6 S/O at 1.64–2.58 Å (uncounted ones from 2.20); B has 3 O at 1.33–1.42 Å; S–S contacts of 2.03–2.19 Å.
Volume 12.17 Å³/atom. Energy +5.3 meV/atom.
By those neighbours, the V polyhedra share corners and edges with one another and form chains; the B polyhedra share corners with one another and form isolated groups. All the bonds between cations and anions together form sheets.

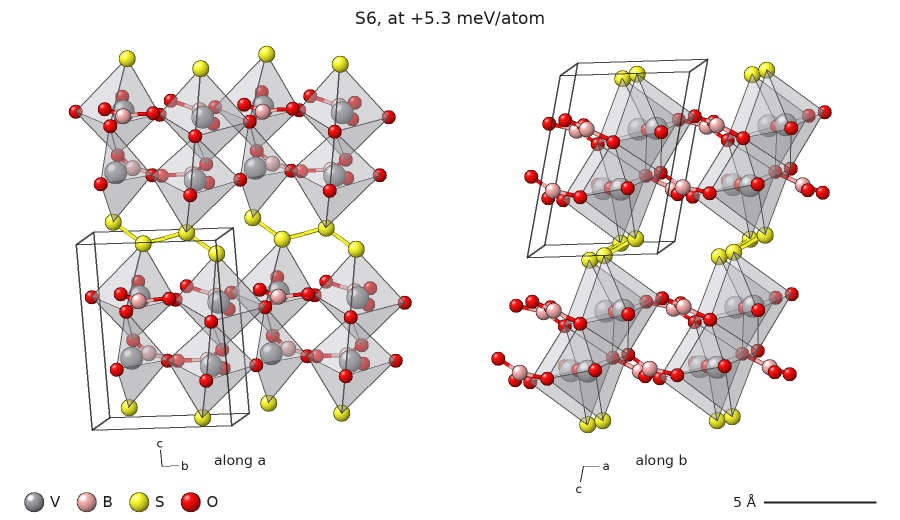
S6, at +5.3 meV/atom, seen along a (left) and along b (right), with its conventional cell outlined. Polyhedra are drawn round V.

S7, with 48 atoms in the cell that was calculated:
P-1; a 6.396, b 9.341, c 11.095, α 109.3, β 99.1, γ 103.9
V 2i 0.253 0.245 0.068
V 2i 0.157 0.670 0.816
V 2i 0.220 0.743 0.562
V 2i 0.187 0.178 0.318
B 2i 0.749 0.563 0.414
B 2i 0.680 0.476 0.665
B 2i 0.756 0.066 0.917
B 2i 0.682 0.983 0.163
S 2i 0.346 0.505 0.030
S 2i 0.889 0.566 0.144
S 2i 0.270 0.005 0.540
S 2i 0.920 0.062 0.639
O 2i 0.101 0.800 0.979
O 2i 0.813 0.634 0.752
O 2i 0.476 0.718 0.878
O 2i 0.545 0.564 0.358
O 2i 0.817 0.432 0.368
O 2i 0.218 0.124 0.890
O 2i 0.114 0.305 0.479
O 2i 0.817 0.139 0.250
O 2i 0.454 0.215 0.376
O 2i 0.545 0.058 0.864
O 2i 0.825 0.934 0.869
O 2i 0.219 0.630 0.389
V has 5 or 6 S/O at 1.64–2.56 Å (uncounted ones from 2.27); B has 3 O at 1.33–1.42 Å; S–S contacts of 1.97–2.19 Å.
Volume 12.21 Å³/atom. Energy +6.5 meV/atom.
By those neighbours, the V polyhedra share corners and edges with one another and form chains; the B polyhedra share corners with one another and form isolated groups. All the bonds between cations and anions together form sheets.

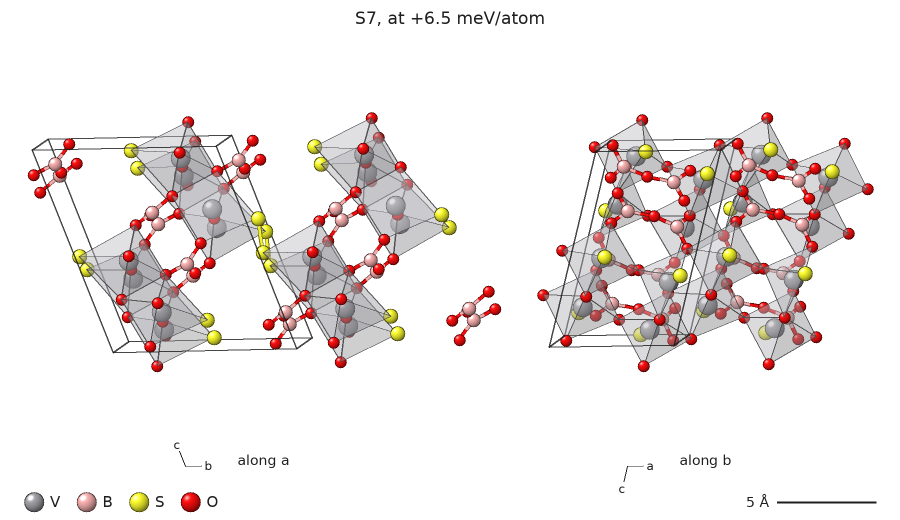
S7, at +6.5 meV/atom, seen along a (left) and along b (right), with its conventional cell outlined. Polyhedra are drawn round V.

S8, with 24 atoms in the cell that was calculated:
P-1; a 5.967, b 6.361, c 8.405, α 90.7, β 101.7, γ 109.7
V 2i 0.325 0.251 0.181
V 2i 0.475 0.156 0.856
B 2i 0.989 0.754 0.148
B 2i 0.135 0.683 0.817
S 2i 0.541 0.271 0.464
S 2i 0.711 0.926 0.433
O 2i 0.776 0.104 0.826
O 2i 0.383 0.815 0.884
O 2i 0.581 0.471 0.827
O 2i 0.936 0.544 0.198
O 2i 0.798 0.815 0.066
O 2i 0.022 0.211 0.231
V has 6 S/O at 1.67–2.45 Å; B has 3 O at 1.33–1.42 Å; S–S contacts of 1.96 Å.
Volume 12.21 Å³/atom. Energy +8.0 meV/atom.
By those neighbours, the V polyhedra share corners and edges with one another and form chains; the B polyhedra share corners with one another and form isolated groups. All the bonds between cations and anions together form sheets.

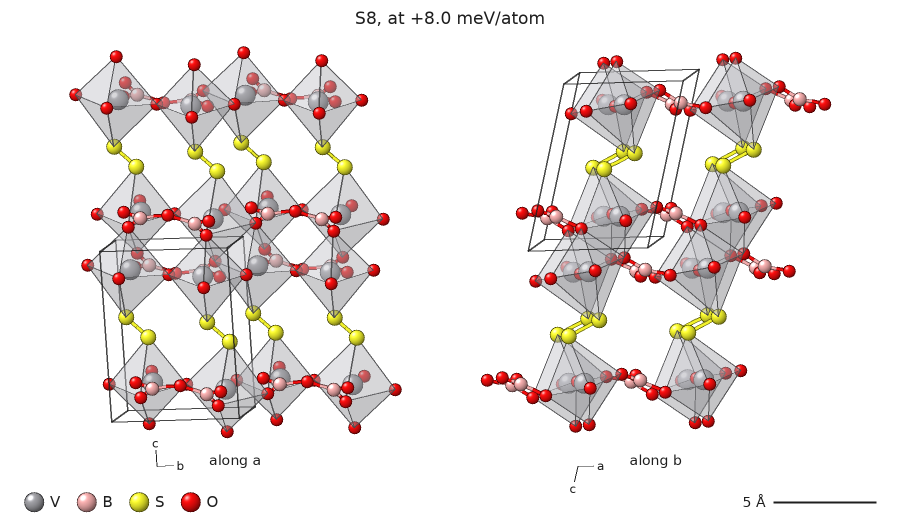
S8, at +8.0 meV/atom, seen along a (left) and along b (right), with its conventional cell outlined. Polyhedra are drawn round V.

S9, with 48 atoms in the cell that was calculated:
P1; a 6.010, b 9.682, c 10.940, α 71.9, β 89.9, γ 79.1
V 0.619 0.208 0.478
V 0.970 0.023 0.340
V 0.900 0.291 0.018
V 0.547 0.473 0.155
V 0.137 0.697 0.973
V 0.481 0.519 0.834
V 0.379 0.804 0.524
V 0.038 0.980 0.662
B 0.045 0.448 0.194
B 0.399 0.239 0.068
B 0.470 0.052 0.304
B 0.116 0.260 0.428
B 0.544 0.950 0.695
B 0.888 0.748 0.574
B 0.980 0.546 0.800
B 0.638 0.745 0.926
S 0.680 0.375 0.599
S 0.036 0.180 0.753
S 0.837 0.124 0.897
S 0.481 0.320 0.743
S 0.280 0.855 0.081
S 0.515 0.709 0.208
S 0.268 0.656 0.389
S 0.991 0.790 0.292
O 0.306 0.977 0.363
O 0.545 0.342 0.033
O 0.211 0.521 0.136
O 0.942 0.134 0.190
O 0.973 0.156 0.463
O 0.052 0.385 0.324
O 0.870 0.436 0.121
O 0.311 0.240 0.496
O 0.650 0.059 0.377
O 0.578 0.364 0.305
O 0.208 0.260 0.997
O 0.456 0.118 0.175
O 0.820 0.466 0.856
O 0.028 0.855 0.539
O 0.700 0.034 0.639
O 0.436 0.646 0.693
O 0.496 0.637 0.959
O 0.577 0.864 0.820
O 0.357 0.952 0.623
O 0.830 0.721 0.998
O 0.161 0.549 0.876
O 0.073 0.855 0.804
O 0.687 0.772 0.512
O 0.965 0.621 0.672
V has 5 or 6 S/O at 1.63–2.52 Å (uncounted ones from 2.22); B has 3 O at 1.33–1.43 Å; S–S contacts of 1.97–1.99 Å.
Volume 12.36 Å³/atom. Energy +8.9 meV/atom.
By those neighbours, the V polyhedra share corners and edges with one another and form chains; the B polyhedra share corners with one another and form isolated groups. All the bonds between cations and anions together form sheets.

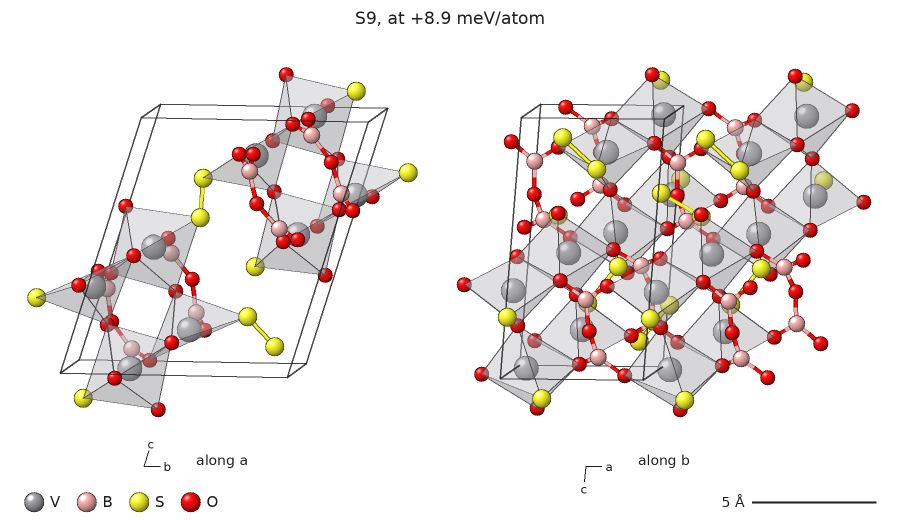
S9, at +8.9 meV/atom, seen along a (left) and along b (right), with its conventional cell outlined. Polyhedra are drawn round V.

S10, with 24 atoms in the cell that was calculated:
P-1; a 5.934, b 6.391, c 8.322, α 91.9, β 99.5, γ 109.8
V 2i 0.312 0.257 0.175
V 2i 0.484 0.152 0.852
B 2i 0.985 0.759 0.149
B 2i 0.143 0.677 0.816
S 2i 0.535 0.346 0.474
S 2i 0.711 0.890 0.421
O 2i 0.778 0.095 0.820
O 2i 0.388 0.807 0.885
O 2i 0.596 0.471 0.838
O 2i 0.933 0.550 0.198
O 2i 0.804 0.822 0.062
O 2i 0.009 0.217 0.236
V has 6 S/O at 1.65–2.56 Å; B has 3 O at 1.33–1.42 Å; S–S contacts of 2.05–2.18 Å.
Volume 12.14 Å³/atom. Energy +9.1 meV/atom.
By those neighbours, the V polyhedra share corners and edges with one another and form chains; the B polyhedra share corners with one another and form isolated groups. All the bonds between cations and anions together form sheets.

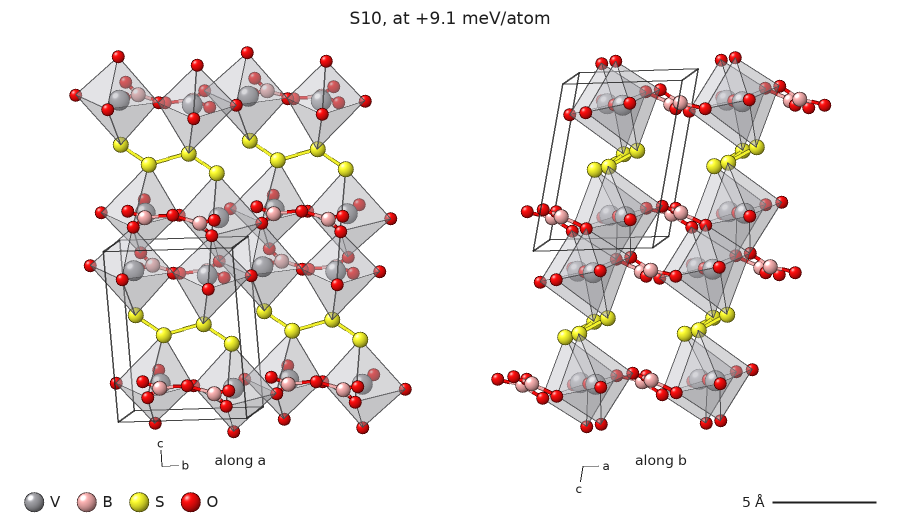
S10, at +9.1 meV/atom, seen along a (left) and along b (right), with its conventional cell outlined. Polyhedra are drawn round V.

S11, with 48 atoms in the cell that was calculated:
P1; a 7.165, b 8.519, c 10.075, α 96.3, β 93.4, γ 104.0
V 0.352 0.690 0.047
V 0.907 0.353 0.651
V 0.811 0.323 0.953
V 0.243 0.643 0.349
V 0.852 0.683 0.550
V 0.419 0.369 0.152
V 0.300 0.322 0.451
V 0.743 0.639 0.848
B 0.443 0.621 0.622
B 0.982 0.318 0.224
B 0.708 0.362 0.384
B 0.166 0.655 0.779
B 0.950 0.653 0.118
B 0.473 0.319 0.738
B 0.209 0.348 0.887
B 0.678 0.692 0.276
S 0.040 0.938 0.674
S 0.940 0.925 0.855
S 0.679 0.039 0.829
S 0.263 0.076 0.111
S 0.485 0.980 0.134
S 0.398 0.935 0.390
S 0.175 0.030 0.367
S 0.698 0.082 0.640
O 0.520 0.339 0.334
O 0.175 0.386 0.278
O 0.633 0.670 0.670
O 0.599 0.345 0.067
O 0.972 0.598 0.723
O 0.304 0.608 0.710
O 0.387 0.570 0.489
O 0.214 0.738 0.902
O 0.765 0.436 0.513
O 0.579 0.683 0.944
O 0.942 0.259 0.094
O 0.838 0.314 0.306
O 0.023 0.331 0.832
O 0.666 0.392 0.793
O 0.138 0.673 0.168
O 0.066 0.314 0.551
O 0.485 0.623 0.218
O 0.824 0.711 0.192
O 0.891 0.571 0.992
O 0.712 0.737 0.408
O 0.271 0.439 0.009
O 0.063 0.664 0.435
O 0.429 0.299 0.606
O 0.333 0.274 0.822
V has 5 or 6 S/O at 1.63–2.53 Å (uncounted ones from 2.20); B has 3 O at 1.33–1.42 Å; S–S contacts of 1.97–2.32 Å.
Volume 12.31 Å³/atom. Energy +9.2 meV/atom.
By those neighbours, the V polyhedra share corners and edges with one another and form chains; the B polyhedra share corners with one another and form isolated groups. All the bonds between cations and anions together form sheets.

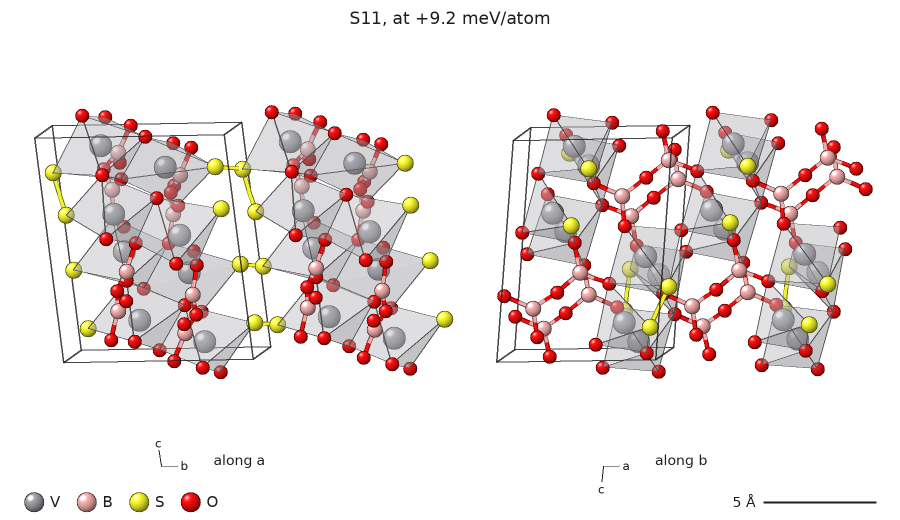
S11, at +9.2 meV/atom, seen along a (left) and along b (right), with its conventional cell outlined. Polyhedra are drawn round V.

S12, with 48 atoms in the cell that was calculated:
P1; a 7.175, b 8.521, c 10.102, α 96.3, β 93.5, γ 104.6
V 0.352 0.684 0.049
V 0.910 0.356 0.654
V 0.809 0.322 0.954
V 0.241 0.637 0.348
V 0.852 0.678 0.549
V 0.417 0.364 0.154
V 0.302 0.319 0.452
V 0.742 0.639 0.847
B 0.446 0.641 0.615
B 0.979 0.312 0.226
B 0.709 0.354 0.385
B 0.171 0.674 0.773
B 0.948 0.650 0.118
B 0.476 0.320 0.735
B 0.208 0.350 0.888
B 0.679 0.690 0.276
S 0.029 0.942 0.676
S 0.939 0.924 0.857
S 0.667 0.042 0.828
S 0.261 0.070 0.111
S 0.483 0.976 0.135
S 0.396 0.932 0.390
S 0.173 0.025 0.369
S 0.705 0.080 0.641
O 0.521 0.333 0.334
O 0.173 0.381 0.279
O 0.633 0.667 0.669
O 0.597 0.343 0.067
O 0.976 0.601 0.721
O 0.312 0.687 0.688
O 0.389 0.567 0.487
O 0.216 0.725 0.903
O 0.765 0.431 0.513
O 0.575 0.677 0.941
O 0.937 0.258 0.095
O 0.837 0.301 0.310
O 0.022 0.332 0.834
O 0.669 0.392 0.790
O 0.136 0.668 0.168
O 0.076 0.322 0.559
O 0.485 0.620 0.220
O 0.823 0.709 0.192
O 0.889 0.571 0.992
O 0.714 0.736 0.408
O 0.267 0.433 0.014
O 0.061 0.658 0.434
O 0.432 0.288 0.604
O 0.335 0.286 0.820
V has 5 or 6 S/O at 1.63–2.51 Å (uncounted ones from 2.24); B has 3 O at 1.33–1.42 Å; S–S contacts of 1.97–2.42 Å.
Volume 12.33 Å³/atom. Energy +9.6 meV/atom.
By those neighbours, the V polyhedra share corners and edges with one another and form chains; the B polyhedra share corners with one another and form isolated groups. All the bonds between cations and anions together form sheets.

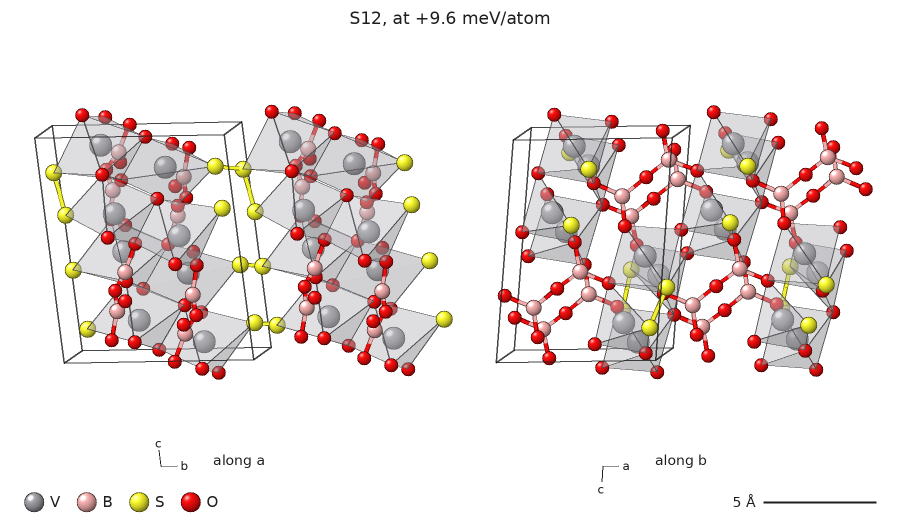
S12, at +9.6 meV/atom, seen along a (left) and along b (right), with its conventional cell outlined. Polyhedra are drawn round V.

S13, with 48 atoms in the cell that was calculated:
P1; a 5.986, b 10.096, c 10.568, α 72.4, β 86.7, γ 76.9
V 0.922 0.488 0.165
V 0.293 0.298 0.035
V 0.209 0.577 0.721
V 0.843 0.766 0.852
V 0.455 0.965 0.684
V 0.783 0.798 0.539
V 0.710 0.075 0.225
V 0.339 0.266 0.352
B 0.341 0.724 0.906
B 0.713 0.522 0.769
B 0.790 0.325 0.001
B 0.426 0.521 0.136
B 0.847 0.235 0.403
B 0.212 0.026 0.268
B 0.281 0.827 0.501
B 0.099 0.110 0.592
S 0.991 0.636 0.301
S 0.340 0.452 0.453
S 0.145 0.408 0.609
S 0.294 0.108 0.941
S 0.526 0.132 0.800
S 0.850 0.954 0.951
S 0.657 0.907 0.108
S 0.779 0.601 0.451
O 0.633 0.246 0.060
O 0.852 0.622 0.738
O 0.495 0.807 0.855
O 0.264 0.425 0.893
O 0.282 0.420 0.168
O 0.363 0.642 0.034
O 0.169 0.721 0.828
O 0.613 0.491 0.210
O 0.964 0.331 0.077
O 0.881 0.622 0.025
O 0.522 0.547 0.697
O 0.774 0.398 0.870
O 0.126 0.745 0.556
O 0.352 0.126 0.235
O 0.996 0.314 0.336
O 0.757 0.921 0.395
O 0.761 0.904 0.676
O 0.885 0.162 0.536
O 0.666 0.212 0.344
O 0.143 0.016 0.716
O 0.454 0.828 0.581
O 0.302 0.125 0.523
O 0.021 0.051 0.198
O 0.273 0.904 0.371
V has 5 or 6 S/O at 1.64–2.48 Å (uncounted ones from 2.28); B has 3 O at 1.32–1.43 Å; S–S contacts of 1.97–1.98 Å.
Volume 12.35 Å³/atom. Energy +9.8 meV/atom.
By those neighbours, the V polyhedra share corners and edges with one another and form chains; the B polyhedra share corners with one another and form isolated groups. All the bonds between cations and anions together form sheets.

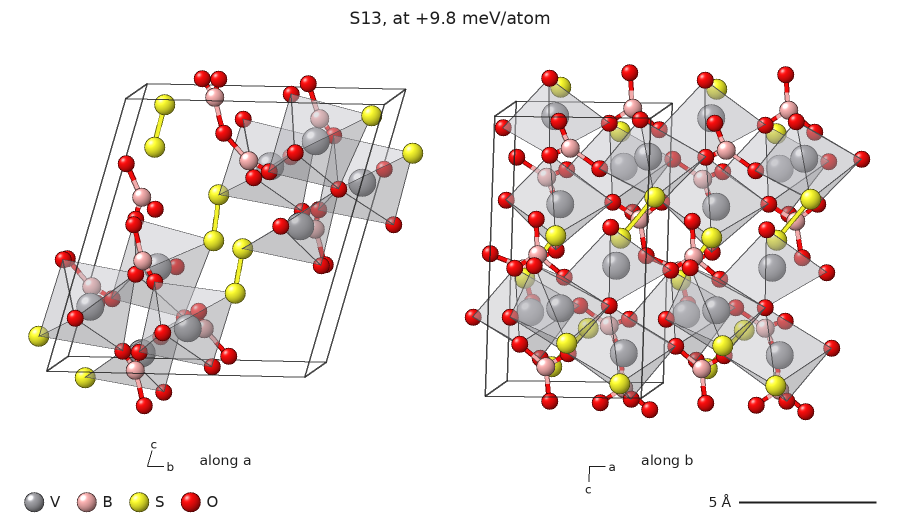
S13, at +9.8 meV/atom, seen along a (left) and along b (right), with its conventional cell outlined. Polyhedra are drawn round V.

S14, with 48 atoms in the cell that was calculated:
P1; a 6.117, b 10.395, c 10.906, α 99.6, β 93.6, γ 104.4
V 0.489 0.838 0.244
V 0.770 0.594 0.601
V 0.688 0.322 0.760
V 0.402 0.557 0.391
V 0.987 0.337 0.251
V 0.261 0.112 0.618
V 0.151 0.821 0.754
V 0.898 0.052 0.394
B 0.913 0.588 0.347
B 0.201 0.383 0.740
B 0.312 0.618 0.671
B 0.995 0.805 0.259
B 0.406 0.083 0.358
B 0.650 0.837 0.730
B 0.735 0.061 0.646
B 0.492 0.302 0.270
S 0.499 0.737 0.033
S 0.586 0.936 0.057
S 0.642 0.428 0.962
S 0.603 0.231 0.949
S 0.985 0.239 0.037
S 0.102 0.437 0.072
S 0.155 0.925 0.965
S 0.079 0.726 0.944
O 0.337 0.293 0.704
O 0.447 0.598 0.567
O 0.061 0.511 0.366
O 0.103 0.654 0.636
O 0.836 0.877 0.293
O 0.942 0.668 0.260
O 0.748 0.592 0.427
O 0.195 0.870 0.229
O 0.732 0.446 0.640
O 0.430 0.696 0.306
O 0.996 0.328 0.773
O 0.292 0.518 0.745
O 0.814 0.769 0.711
O 0.913 0.068 0.573
O 0.555 0.004 0.370
O 0.600 0.147 0.638
O 0.337 0.375 0.305
O 0.436 0.165 0.274
O 0.240 0.082 0.440
O 0.690 0.364 0.235
O 0.218 0.966 0.695
O 0.930 0.196 0.318
O 0.441 0.764 0.752
O 0.688 0.970 0.725
V has 5 or 6 S/O at 1.62–2.47 Å; B has 3 or 4 O at 1.33–1.61 Å; S–S contacts of 1.97–2.45 Å.
Volume 13.72 Å³/atom. Energy +10.5 meV/atom.
By those neighbours, the V polyhedra share corners and edges with one another and form chains; the B polyhedra share corners with one another and form isolated groups. All the bonds between cations and anions together form sheets.

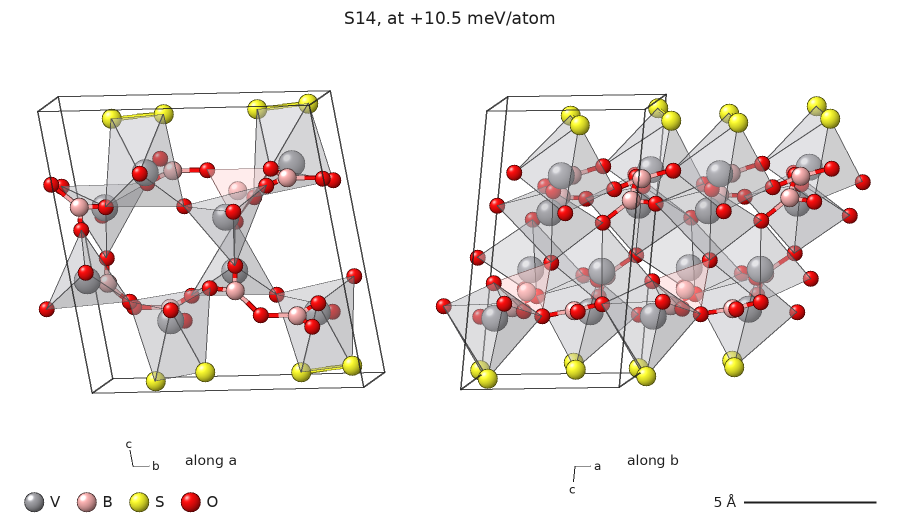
S14, at +10.5 meV/atom, seen along a (left) and along b (right), with its conventional cell outlined. Polyhedra are drawn round V and B where four to nine neighbours enclose it.

S15, with 48 atoms in the cell that was calculated:
P-1; a 7.165, b 8.647, c 10.048, α 96.3, β 93.2, γ 107.1
V 2i 0.292 0.680 0.052
V 2i 0.317 0.348 0.151
V 2i 0.218 0.314 0.452
V 2i 0.169 0.634 0.348
B 2i 0.379 0.653 0.617
B 2i 0.403 0.343 0.719
B 2i 0.129 0.381 0.878
B 2i 0.117 0.687 0.769
S 2i 0.905 0.974 0.666
S 2i 0.901 0.932 0.857
S 2i 0.537 0.056 0.829
S 2i 0.634 0.072 0.646
O 2i 0.936 0.339 0.832
O 2i 0.600 0.402 0.775
O 2i 0.567 0.670 0.668
O 2i 0.992 0.321 0.558
O 2i 0.921 0.615 0.709
O 2i 0.264 0.727 0.685
O 2i 0.310 0.563 0.494
O 2i 0.152 0.709 0.902
O 2i 0.190 0.434 0.012
O 2i 0.520 0.689 0.943
O 2i 0.351 0.259 0.595
O 2i 0.266 0.386 0.789
V has 5 or 6 S/O at 1.63–2.52 Å (uncounted ones from 2.19); B has 3 O at 1.33–1.43 Å; S–S contacts of 1.99–2.34 Å.
Volume 12.27 Å³/atom. Energy +10.8 meV/atom.
By those neighbours, the V polyhedra share corners and edges with one another and form chains; the B polyhedra share corners with one another and form isolated groups. All the bonds between cations and anions together form sheets.

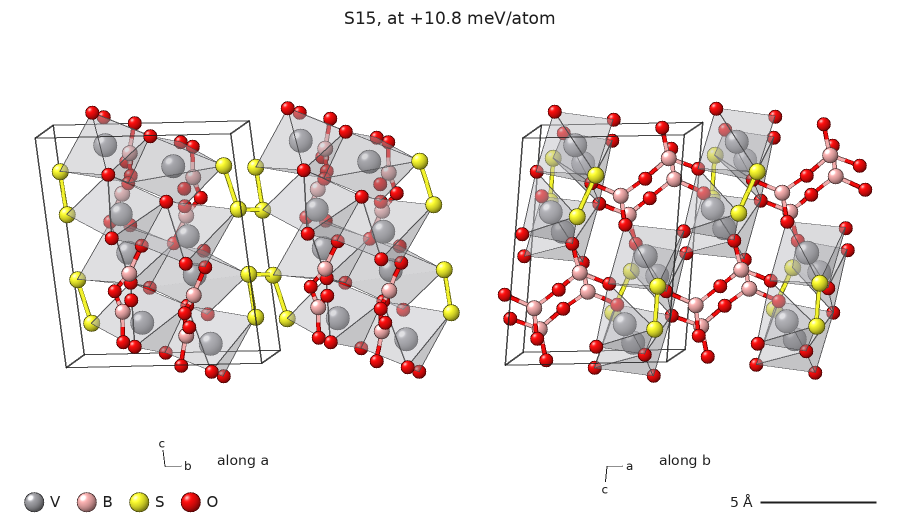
S15, at +10.8 meV/atom, seen along a (left) and along b (right), with its conventional cell outlined. Polyhedra are drawn round V.

S16, with 24 atoms in the cell that was calculated:
P-1; a 6.021, b 6.350, c 8.717, α 95.7, β 105.8, γ 109.1
V 2i 0.834 0.237 0.678
V 2i 0.979 0.172 0.360
B 2i 0.493 0.764 0.645
B 2i 0.616 0.660 0.318
S 2i 0.094 0.264 0.959
S 2i 0.235 0.028 0.928
O 2i 0.268 0.102 0.339
O 2i 0.870 0.804 0.390
O 2i 0.053 0.431 0.327
O 2i 0.445 0.569 0.703
O 2i 0.302 0.826 0.569
O 2i 0.561 0.254 0.727
V has 5 or 6 S/O at 1.64–2.47 Å (uncounted ones from 2.28); B has 3 O at 1.34–1.42 Å; S–S contacts of 1.98 Å.
Volume 12.35 Å³/atom. Energy +11.0 meV/atom.
By those neighbours, the V polyhedra share corners and edges with one another and form chains; the B polyhedra share corners with one another and form isolated groups. All the bonds between cations and anions together form sheets.

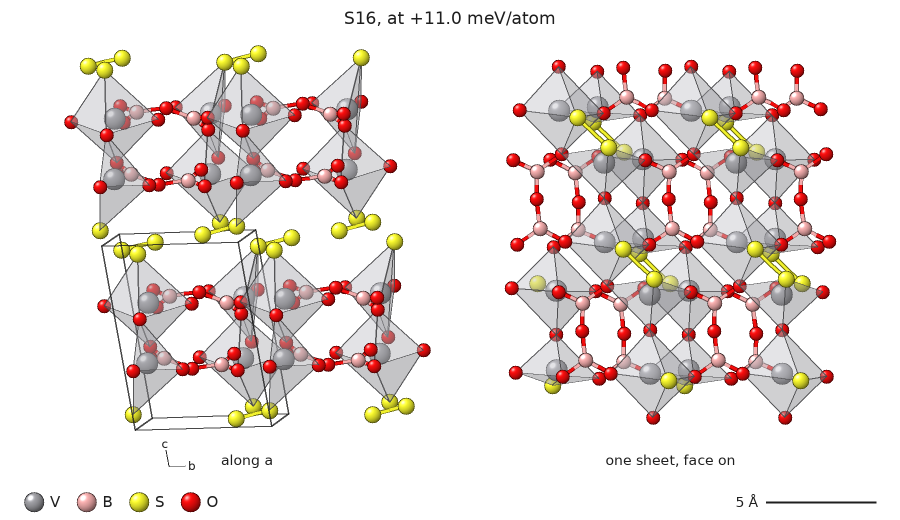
S16, at +11.0 meV/atom, seen along a (left) and as one sheet, face on (right), with its conventional cell outlined. Polyhedra are drawn round V.

S17, with 48 atoms in the cell that was calculated:
P-1; a 6.027, b 9.412, c 11.146, α 108.1, β 91.6, γ 99.5
V 2i 0.372 0.205 0.529
V 2i 0.037 0.014 0.659
V 2i 0.126 0.290 0.974
V 2i 0.464 0.482 0.844
B 2i 0.964 0.454 0.806
B 2i 0.634 0.247 0.927
B 2i 0.547 0.051 0.691
B 2i 0.882 0.262 0.580
S 2i 0.283 0.352 0.387
S 2i 0.985 0.232 0.304
S 2i 0.265 0.130 0.082
S 2i 0.503 0.276 0.210
O 2i 0.703 0.969 0.630
O 2i 0.483 0.352 0.960
O 2i 0.799 0.528 0.864
O 2i 0.068 0.124 0.806
O 2i 0.026 0.154 0.546
O 2i 0.954 0.393 0.678
O 2i 0.143 0.439 0.878
O 2i 0.677 0.237 0.520
O 2i 0.354 0.052 0.625
O 2i 0.421 0.371 0.697
O 2i 0.821 0.268 0.002
O 2i 0.590 0.133 0.815
V has 5 or 6 S/O at 1.63–2.51 Å (uncounted ones from 2.23); B has 3 O at 1.33–1.42 Å; S–S contacts of 1.99–2.40 Å.
Volume 12.30 Å³/atom. Energy +11.0 meV/atom.
By those neighbours, the V polyhedra share corners and edges with one another and form chains; the B polyhedra share corners with one another and form isolated groups. All the bonds between cations and anions together form sheets.

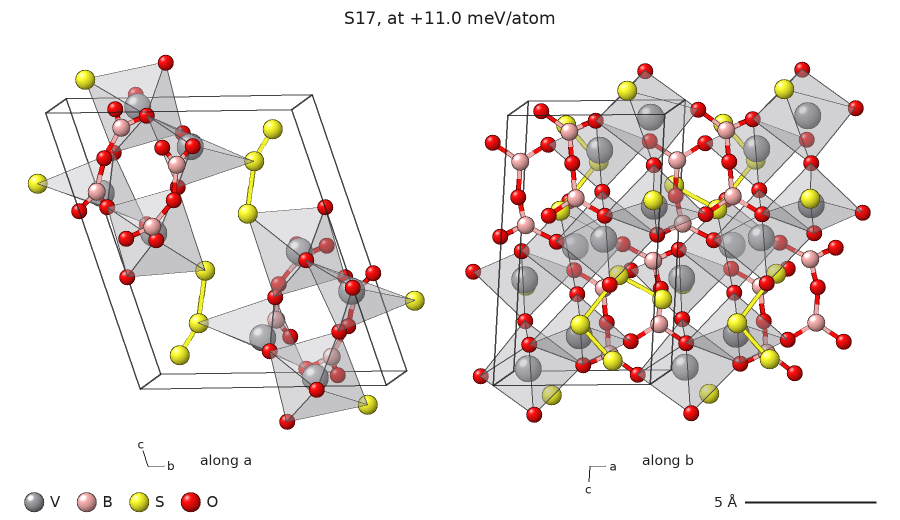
S17, at +11.0 meV/atom, seen along a (left) and along b (right), with its conventional cell outlined. Polyhedra are drawn round V.

S18, with 48 atoms in the cell that was calculated:
P1; a 7.179, b 8.655, c 10.089, α 96.3, β 93.4, γ 107.5
V 0.541 0.687 0.305
V 0.571 0.361 0.407
V 0.469 0.326 0.705
V 0.420 0.644 0.601
V 0.033 0.692 0.802
V 0.082 0.374 0.907
V 0.961 0.330 0.203
V 0.931 0.656 0.101
B 0.630 0.659 0.870
B 0.650 0.336 0.976
B 0.377 0.374 0.137
B 0.367 0.694 0.025
B 0.125 0.641 0.372
B 0.135 0.323 0.483
B 0.872 0.358 0.638
B 0.851 0.679 0.533
S 0.157 0.979 0.922
S 0.147 0.939 0.111
S 0.791 0.063 0.083
S 0.884 0.079 0.900
S 0.712 0.954 0.425
S 0.619 0.939 0.607
S 0.346 0.038 0.586
S 0.355 0.079 0.396
O 0.188 0.348 0.086
O 0.848 0.407 0.029
O 0.817 0.675 0.921
O 0.246 0.331 0.814
O 0.171 0.622 0.965
O 0.514 0.728 0.942
O 0.560 0.574 0.745
O 0.403 0.723 0.158
O 0.440 0.441 0.267
O 0.763 0.689 0.193
O 0.602 0.271 0.846
O 0.508 0.339 0.057
O 0.685 0.343 0.587
O 0.331 0.395 0.543
O 0.315 0.670 0.421
O 0.739 0.328 0.315
O 0.653 0.610 0.479
O 0.993 0.669 0.453
O 0.062 0.576 0.241
O 0.900 0.747 0.662
O 0.942 0.443 0.762
O 0.256 0.687 0.694
O 0.099 0.295 0.350
O 0.988 0.289 0.566
V has 5 or 6 S/O at 1.63–2.52 Å (uncounted ones from 2.20); B has 3 O at 1.33–1.42 Å; S–S contacts of 1.99–2.37 Å.
Volume 12.32 Å³/atom. Energy +11.1 meV/atom.
By those neighbours, the V polyhedra share corners and edges with one another and form chains; the B polyhedra share corners with one another and form isolated groups. All the bonds between cations and anions together form sheets.

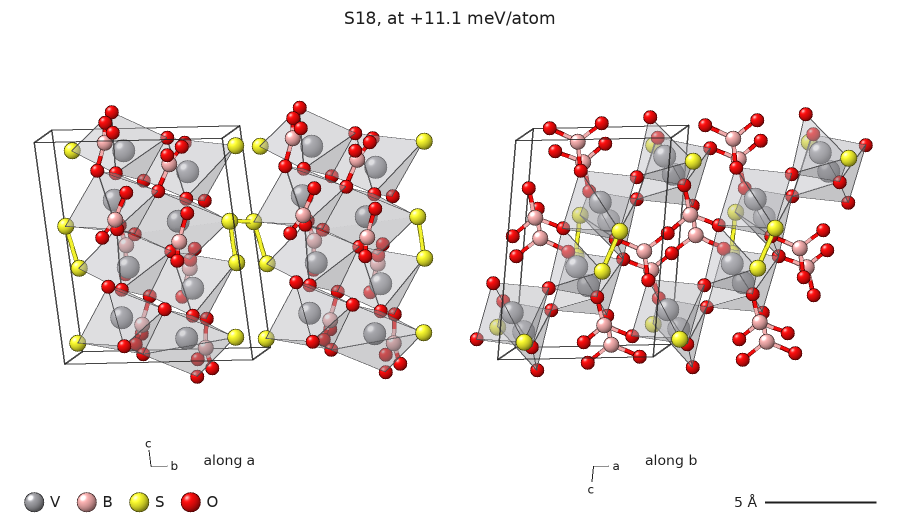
S18, at +11.1 meV/atom, seen along a (left) and along b (right), with its conventional cell outlined. Polyhedra are drawn round V.

S19, with 48 atoms in the cell that was calculated:
P1; a 6.017, b 8.534, c 12.128, α 80.0, β 81.5, γ 75.5
V 0.202 0.844 0.121
V 0.389 0.158 0.083
V 0.285 0.196 0.381
V 0.104 0.869 0.417
V 0.699 0.825 0.609
V 0.888 0.150 0.586
V 0.777 0.192 0.880
V 0.591 0.872 0.906
B 0.609 0.864 0.371
B 0.787 0.199 0.332
B 0.881 0.166 0.117
B 0.708 0.838 0.156
B 0.099 0.868 0.875
B 0.277 0.192 0.832
B 0.383 0.154 0.617
B 0.201 0.824 0.661
S 0.449 0.562 0.116
S 0.245 0.573 0.459
S 0.085 0.487 0.360
S 0.268 0.443 0.990
S 0.903 0.534 0.634
S 0.713 0.593 0.003
S 0.502 0.460 0.857
S 0.752 0.445 0.533
O 0.709 0.187 0.051
O 0.965 0.132 0.402
O 0.777 0.841 0.441
O 0.333 0.192 0.215
O 0.521 0.911 0.090
O 0.661 0.811 0.270
O 0.385 0.943 0.403
O 0.923 0.800 0.107
O 0.102 0.085 0.083
O 0.162 0.843 0.261
O 0.568 0.243 0.377
O 0.842 0.222 0.218
O 0.213 0.175 0.549
O 0.457 0.119 0.902
O 0.267 0.850 0.943
O 0.846 0.172 0.718
O 0.022 0.892 0.590
O 0.148 0.809 0.774
O 0.875 0.947 0.905
O 0.416 0.775 0.613
O 0.604 0.076 0.584
O 0.644 0.836 0.775
O 0.060 0.240 0.879
O 0.332 0.207 0.719
V has 5 or 6 S/O at 1.63–2.50 Å (uncounted ones from 2.23); B has 3 O at 1.33–1.43 Å; S–S contacts of 1.97–1.99 Å.
Volume 12.29 Å³/atom. Energy +11.6 meV/atom.
By those neighbours, the V polyhedra share corners and edges with one another and form chains; the B polyhedra share corners with one another and form isolated groups. All the bonds between cations and anions together form sheets.

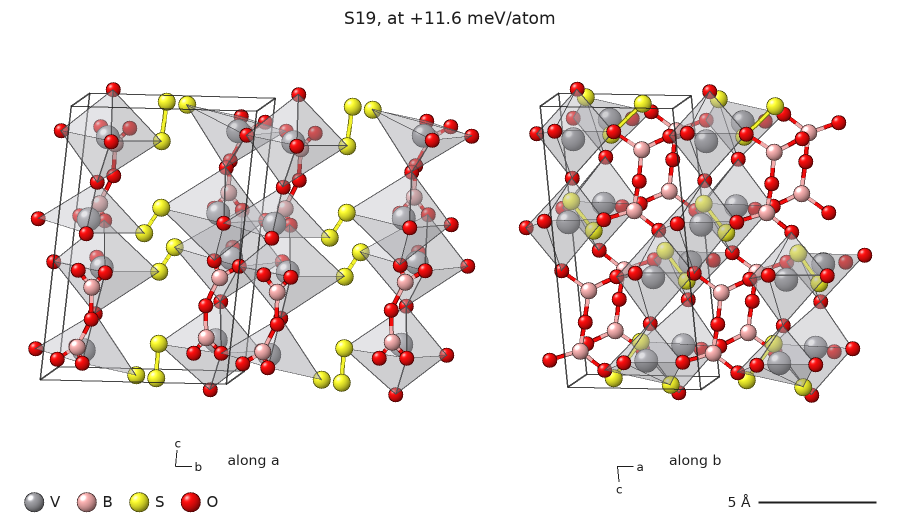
S19, at +11.6 meV/atom, seen along a (left) and along b (right), with its conventional cell outlined. Polyhedra are drawn round V.

S20, with 48 atoms in the cell that was calculated:
P1; a 7.154, b 8.547, c 10.066, α 96.2, β 93.2, γ 104.6
V 0.350 0.691 0.049
V 0.900 0.352 0.653
V 0.805 0.322 0.955
V 0.265 0.645 0.346
V 0.871 0.676 0.546
V 0.410 0.366 0.153
V 0.292 0.319 0.453
V 0.743 0.640 0.850
B 0.449 0.620 0.624
B 0.977 0.318 0.225
B 0.701 0.361 0.385
B 0.171 0.655 0.780
B 0.948 0.651 0.120
B 0.469 0.319 0.739
B 0.205 0.349 0.888
B 0.678 0.690 0.279
S 0.018 0.945 0.672
S 0.939 0.924 0.856
S 0.659 0.042 0.833
S 0.258 0.074 0.110
S 0.482 0.982 0.136
S 0.401 0.942 0.391
S 0.171 0.027 0.371
S 0.693 0.079 0.644
O 0.512 0.337 0.335
O 0.171 0.382 0.279
O 0.713 0.731 0.411
O 0.593 0.346 0.068
O 0.641 0.665 0.668
O 0.314 0.608 0.715
O 0.381 0.570 0.492
O 0.216 0.738 0.903
O 0.755 0.431 0.515
O 0.579 0.683 0.946
O 0.935 0.258 0.095
O 0.833 0.319 0.307
O 0.019 0.331 0.833
O 0.664 0.393 0.793
O 0.136 0.674 0.172
O 0.059 0.313 0.552
O 0.481 0.624 0.222
O 0.819 0.707 0.193
O 0.892 0.571 0.993
O 0.059 0.671 0.455
O 0.265 0.440 0.011
O 0.978 0.599 0.722
O 0.423 0.296 0.608
O 0.330 0.276 0.825
V has 5 or 6 S/O at 1.64–2.51 Å (uncounted ones from 2.21); B has 3 O at 1.32–1.44 Å; S–S contacts of 1.97–1.98 Å.
Volume 12.29 Å³/atom. Energy +11.8 meV/atom.

S21, with 48 atoms in the cell that was calculated:
P1; a 7.158, b 8.549, c 10.097, α 96.4, β 93.3, γ 104.8
V 0.352 0.683 0.048
V 0.908 0.356 0.654
V 0.805 0.323 0.953
V 0.264 0.641 0.343
V 0.872 0.674 0.542
V 0.412 0.361 0.153
V 0.299 0.316 0.452
V 0.745 0.641 0.846
B 0.455 0.645 0.615
B 0.978 0.312 0.225
B 0.705 0.353 0.383
B 0.180 0.676 0.771
B 0.948 0.649 0.118
B 0.478 0.322 0.732
B 0.207 0.353 0.887
B 0.678 0.687 0.278
S 0.007 0.949 0.670
S 0.945 0.921 0.855
S 0.647 0.049 0.828
S 0.260 0.068 0.109
S 0.484 0.976 0.134
S 0.402 0.937 0.390
S 0.173 0.024 0.368
S 0.707 0.077 0.643
O 0.517 0.333 0.333
O 0.171 0.377 0.279
O 0.643 0.663 0.663
O 0.594 0.343 0.067
O 0.987 0.603 0.715
O 0.330 0.700 0.692
O 0.382 0.566 0.489
O 0.218 0.722 0.902
O 0.763 0.429 0.512
O 0.576 0.676 0.938
O 0.937 0.260 0.093
O 0.834 0.300 0.308
O 0.022 0.333 0.833
O 0.673 0.394 0.785
O 0.135 0.669 0.170
O 0.073 0.319 0.557
O 0.482 0.619 0.221
O 0.819 0.703 0.192
O 0.890 0.571 0.990
O 0.713 0.731 0.409
O 0.265 0.434 0.014
O 0.057 0.669 0.449
O 0.432 0.284 0.601
O 0.338 0.293 0.819
V has 5 or 6 S/O at 1.64–2.49 Å (uncounted ones from 2.22); B has 3 O at 1.33–1.43 Å; S–S contacts of 1.97 Å.
Volume 12.32 Å³/atom. Energy +12.0 meV/atom.

S22, with 48 atoms in the cell that was calculated:
P1; a 5.984, b 10.092, c 10.558, α 72.3, β 86.8, γ 76.9
V 0.919 0.491 0.168
V 0.285 0.282 0.053
V 0.205 0.563 0.741
V 0.841 0.768 0.854
V 0.452 0.967 0.686
V 0.784 0.798 0.544
V 0.710 0.074 0.229
V 0.336 0.269 0.356
B 0.340 0.725 0.908
B 0.701 0.528 0.770
B 0.780 0.328 0.003
B 0.423 0.521 0.140
B 0.844 0.236 0.406
B 0.209 0.023 0.274
B 0.278 0.824 0.508
B 0.095 0.112 0.595
S 0.991 0.636 0.306
S 0.337 0.455 0.457
S 0.146 0.409 0.614
S 0.287 0.105 0.944
S 0.520 0.133 0.804
S 0.844 0.956 0.954
S 0.655 0.906 0.113
S 0.776 0.603 0.454
O 0.628 0.246 0.063
O 0.849 0.625 0.741
O 0.494 0.809 0.858
O 0.248 0.430 0.884
O 0.277 0.423 0.172
O 0.361 0.642 0.037
O 0.167 0.722 0.830
O 0.611 0.492 0.213
O 0.958 0.336 0.076
O 0.878 0.626 0.028
O 0.513 0.558 0.696
O 0.752 0.405 0.873
O 0.125 0.742 0.565
O 0.350 0.125 0.241
O 0.993 0.315 0.338
O 0.761 0.921 0.399
O 0.758 0.907 0.679
O 0.881 0.166 0.540
O 0.663 0.212 0.347
O 0.140 0.016 0.719
O 0.452 0.832 0.583
O 0.297 0.128 0.527
O 0.020 0.053 0.200
O 0.265 0.901 0.376
V has 5 or 6 S/O at 1.64–2.48 Å (uncounted ones from 2.26); B has 3 O at 1.33–1.42 Å; S–S contacts of 1.96–1.98 Å.
Volume 12.32 Å³/atom. Energy +12.4 meV/atom.

S23, with 48 atoms in the cell that was calculated:
P1; a 6.019, b 9.399, c 11.190, α 108.6, β 91.8, γ 99.3
V 0.624 0.469 0.794
V 0.291 0.261 0.906
V 0.381 0.541 0.219
V 0.711 0.750 0.106
V 0.126 0.961 0.276
V 0.790 0.764 0.405
V 0.881 0.042 0.720
V 0.218 0.234 0.594
B 0.207 0.702 0.052
B 0.880 0.494 0.172
B 0.796 0.297 0.939
B 0.122 0.504 0.824
B 0.707 0.203 0.562
B 0.374 0.985 0.669
B 0.290 0.795 0.440
B 0.620 0.008 0.326
S 0.522 0.610 0.655
S 0.248 0.479 0.551
S 0.489 0.389 0.348
S 0.762 0.521 0.452
S 0.990 0.125 0.173
S 0.752 0.984 0.040
S 0.967 0.899 0.867
S 0.270 0.017 0.945
O 0.957 0.219 0.880
O 0.730 0.598 0.209
O 0.047 0.780 0.112
O 0.331 0.375 0.053
O 0.275 0.399 0.792
O 0.182 0.633 0.926
O 0.394 0.690 0.120
O 0.924 0.476 0.757
O 0.608 0.300 0.869
O 0.665 0.614 0.932
O 0.077 0.513 0.239
O 0.820 0.371 0.065
O 0.455 0.721 0.380
O 0.228 0.092 0.704
O 0.550 0.283 0.624
O 0.831 0.875 0.553
O 0.770 0.900 0.292
O 0.668 0.127 0.435
O 0.898 0.191 0.625
O 0.431 0.982 0.250
O 0.108 0.808 0.370
O 0.187 0.124 0.446
O 0.576 0.008 0.732
O 0.306 0.856 0.568
V has 5 or 6 S/O at 1.64–2.52 Å (uncounted ones from 2.23); B has 3 O at 1.33–1.44 Å; S–S contacts of 1.97–2.35 Å.
Volume 12.29 Å³/atom. Energy +12.6 meV/atom.

S24, with 48 atoms in the cell that was calculated:
P1; a 7.141, b 8.486, c 10.095, α 96.0, β 93.2, γ 103.1
V 0.277 0.673 0.047
V 0.333 0.360 0.146
V 0.225 0.313 0.451
V 0.156 0.635 0.342
V 0.758 0.679 0.537
V 0.830 0.359 0.646
V 0.728 0.324 0.943
V 0.661 0.652 0.843
B 0.363 0.662 0.610
B 0.407 0.354 0.715
B 0.133 0.438 0.866
B 0.094 0.667 0.745
B 0.864 0.647 0.110
B 0.901 0.316 0.219
B 0.625 0.350 0.375
B 0.591 0.689 0.271
S 0.898 0.961 0.661
S 0.899 0.907 0.850
S 0.546 0.067 0.829
S 0.642 0.074 0.646
S 0.397 0.971 0.121
S 0.313 0.926 0.385
S 0.093 0.026 0.359
S 0.174 0.071 0.107
O 0.943 0.340 0.823
O 0.602 0.409 0.771
O 0.550 0.679 0.662
O 0.992 0.314 0.548
O 0.907 0.605 0.687
O 0.240 0.741 0.675
O 0.299 0.567 0.490
O 0.132 0.622 0.867
O 0.203 0.444 0.005
O 0.508 0.706 0.943
O 0.364 0.262 0.594
O 0.272 0.413 0.776
O 0.436 0.328 0.327
O 0.092 0.384 0.278
O 0.054 0.670 0.158
O 0.515 0.337 0.062
O 0.400 0.615 0.221
O 0.736 0.696 0.189
O 0.805 0.572 0.983
O 0.628 0.751 0.400
O 0.680 0.431 0.500
O 0.970 0.659 0.423
O 0.875 0.277 0.087
O 0.752 0.293 0.299
V has 5 or 6 S/O at 1.63–2.54 Å (uncounted ones from 2.20); B has 3 or 4 O at 1.34–1.57 Å; S–S contacts of 1.97–2.25 Å.
Volume 12.30 Å³/atom. Energy +12.9 meV/atom.

S25, with 48 atoms in the cell that was calculated:
P1; a 7.153, b 8.710, c 10.018, α 95.9, β 92.9, γ 108.2
V 0.299 0.680 0.053
V 0.296 0.350 0.157
V 0.218 0.313 0.453
V 0.183 0.639 0.350
V 0.791 0.683 0.550
V 0.829 0.363 0.654
V 0.690 0.321 0.957
V 0.690 0.648 0.851
B 0.386 0.651 0.617
B 0.398 0.342 0.719
B 0.123 0.380 0.877
B 0.124 0.686 0.769
B 0.882 0.617 0.122
B 0.887 0.314 0.230
B 0.623 0.349 0.384
B 0.609 0.659 0.281
S 0.928 0.968 0.665
S 0.903 0.932 0.856
S 0.568 0.046 0.838
S 0.630 0.071 0.650
S 0.434 0.958 0.168
S 0.382 0.929 0.356
S 0.069 0.032 0.338
S 0.104 0.057 0.146
O 0.929 0.339 0.835
O 0.594 0.397 0.779
O 0.573 0.667 0.672
O 0.993 0.323 0.559
O 0.924 0.614 0.715
O 0.268 0.723 0.682
O 0.320 0.563 0.493
O 0.171 0.716 0.902
O 0.194 0.429 0.010
O 0.533 0.686 0.953
O 0.349 0.257 0.596
O 0.259 0.389 0.785
O 0.436 0.330 0.330
O 0.089 0.385 0.286
O 0.076 0.659 0.169
O 0.490 0.309 0.039
O 0.413 0.609 0.223
O 0.743 0.614 0.209
O 0.824 0.564 0.988
O 0.663 0.738 0.406
O 0.688 0.435 0.510
O 0.015 0.674 0.443
O 0.849 0.287 0.097
O 0.745 0.282 0.318
V has 5 or 6 S/O at 1.64–2.49 Å (uncounted ones from 2.19); B has 3 O at 1.32–1.44 Å; S–S contacts of 1.97–1.98 Å.
Volume 12.24 Å³/atom. Energy +13.3 meV/atom.

S26, with 48 atoms in the cell that was calculated:
P1; a 5.990, b 9.684, c 10.943, α 108.7, β 90.0, γ 100.7
V 0.077 0.500 0.810
V 0.735 0.293 0.933
V 0.799 0.557 0.254
V 0.139 0.766 0.133
V 0.557 0.983 0.316
V 0.221 0.785 0.438
V 0.320 0.074 0.749
V 0.658 0.271 0.626
B 0.623 0.714 0.106
B 0.301 0.520 0.219
B 0.235 0.335 0.986
B 0.556 0.527 0.864
B 0.158 0.242 0.594
B 0.829 0.042 0.715
B 0.734 0.832 0.482
B 0.066 0.037 0.366
S 0.013 0.660 0.683
S 0.665 0.469 0.533
S 0.856 0.404 0.387
S 0.693 0.064 0.997
S 0.452 0.130 0.182
S 0.168 0.000 0.087
S 0.445 0.925 0.872
S 0.223 0.603 0.546
O 0.396 0.259 0.923
O 0.153 0.625 0.251
O 0.477 0.808 0.155
O 0.768 0.419 0.113
O 0.721 0.440 0.819
O 0.562 0.600 0.994
O 0.820 0.724 0.174
O 0.388 0.533 0.787
O 0.057 0.357 0.918
O 0.099 0.658 0.980
O 0.494 0.552 0.291
O 0.244 0.392 0.117
O 0.881 0.742 0.425
O 0.675 0.144 0.748
O 0.997 0.321 0.650
O 0.273 0.936 0.609
O 0.206 0.930 0.330
O 0.143 0.165 0.466
O 0.339 0.240 0.671
O 0.865 0.015 0.304
O 0.540 0.837 0.417
O 0.610 0.143 0.484
O 0.015 0.069 0.791
O 0.786 0.926 0.604
V has 5 or 6 S/O at 1.63–2.51 Å (uncounted ones from 2.20); B has 3 O at 1.33–1.44 Å; S–S contacts of 1.97–1.99 Å.
Volume 12.28 Å³/atom. Energy +13.6 meV/atom.

S27, with 24 atoms in the cell that was calculated:
P1; a 6.016, b 6.125, c 8.350, α 91.0, β 95.6, γ 106.8
V 0.658 0.537 0.643
V 0.074 0.979 0.700
V 0.356 0.568 0.324
V 0.129 0.970 0.284
B 0.611 0.127 0.396
B 0.570 0.999 0.667
B 0.830 0.506 0.332
B 0.135 0.474 0.649
S 0.502 0.669 0.031
S 0.619 0.436 0.922
S 0.075 0.880 0.985
S 0.823 0.978 0.075
O 0.449 0.932 0.330
O 0.679 0.603 0.400
O 0.723 0.873 0.683
O 0.042 0.631 0.291
O 0.325 0.529 0.555
O 0.092 0.286 0.734
O 0.065 0.013 0.465
O 0.992 0.616 0.651
O 0.269 0.301 0.254
O 0.382 0.967 0.741
O 0.624 0.187 0.560
O 0.761 0.273 0.308
V has 5 or 6 S/O at 1.64–2.52 Å; B has 3 O at 1.31–1.45 Å; S–S contacts of 1.99–2.28 Å.
Volume 12.20 Å³/atom. Energy +14.0 meV/atom.

S52, with 24 atoms in the cell that was calculated:
P-1; a 5.124, b 6.027, c 11.763, α 89.6, β 79.8, γ 70.5
V 2i 0.188 0.381 0.749
V 2i 0.150 0.806 0.403
B 2i 0.782 0.715 0.617
B 2i 0.756 0.137 0.282
S 2i 0.429 0.194 0.892
S 2i 0.009 0.342 0.956
O 2i 0.944 0.904 0.280
O 2i 0.065 0.153 0.443
O 2i 0.915 0.485 0.632
O 2i 0.508 0.838 0.657
O 2i 0.161 0.696 0.771
O 2i 0.494 0.701 0.387
V has 5 or 6 S/O at 1.64–2.49 Å; B has 3 O at 1.33–1.41 Å; S–S contacts of 2.04–2.14 Å.
Volume 14.02 Å³/atom. Energy +18.3 meV/atom.
By those neighbours, the V polyhedra share corners and edges with one another and form chains; the B polyhedra share corners with one another and form isolated groups. All the bonds between cations and anions together form sheets.

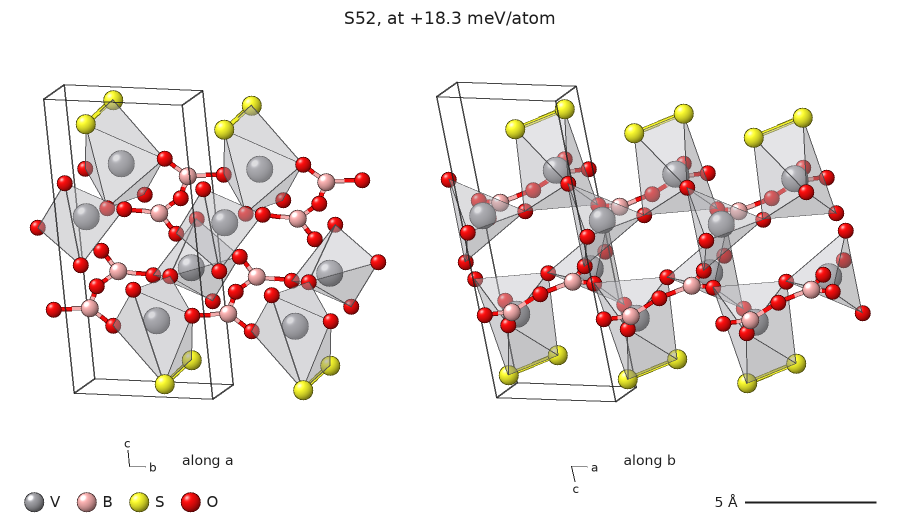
S52, at +18.3 meV/atom, seen along a (left) and along b (right), with its conventional cell outlined. Polyhedra are drawn round V.

The lowest state's formation energy from the elements is -2.059 eV per atom. It lies at +145.0 meV/atom against the lowest mixture of the competing phases that were tried. At 0 K in this potential, VBSO3 is unstable against decomposition into VBO3 and S. In this potential, at 100, 200, 300 and 450 K VBSO3 is unstable, and would split into S and VBO3; at 600, 750 and 900 K it is unstable, and would split into VBO3 and S8 gas.
